# The orderings of Zn5SbSe4SCl3 on framework F3

The nominal charges in Zn5SbSe4SCl3 are Zn +2, Sb +3, Se -2, S -2 and Cl -1. This lists ways in which its elements can be arranged on one framework, each relaxed, atoms and cell together. These energies come from a learned interatomic potential, not from DFT, and are for static structures at zero pressure.

Framework F3 was taken from state S97. In its cell of 28 atoms, S and Se share sites, which gives 45 arrangements. With the shared sites taken as alike it has space group Pm, and 4 symmetry operations map the cell on itself. Symmetry leaves 19 distinct ones, and all were relaxed.

The mean cell, in Å and degrees: a 7.502, b 7.502, c 13.812, α 87.0, β 93.0, γ 117.4
Its other atoms, in fractional coordinates:
Zn 0.271 0.147 0.036
Zn 0.752 0.167 0.623
Zn 0.468 0.948 0.371
Zn 0.517 0.402 0.794
Zn 0.524 0.893 0.874
Zn 0.772 0.646 0.035
Zn 0.251 0.664 0.623
Zn 0.968 0.448 0.372
Zn 0.016 0.900 0.794
Zn 0.024 0.394 0.875
Sb 0.949 0.967 0.414
Sb 0.450 0.467 0.414
Cl 0.583 0.335 0.110
Cl 0.571 0.348 0.638
Cl 0.593 0.824 0.033
Cl 0.082 0.835 0.110
Cl 0.069 0.846 0.638
Cl 0.092 0.325 0.033
The shared sites:
1 0.549 0.868 0.535
2 0.336 0.082 0.877
3 0.793 0.124 0.292
4 0.829 0.089 0.789
5 0.284 0.133 0.315
6 0.048 0.368 0.535
7 0.836 0.582 0.876
8 0.293 0.623 0.292
9 0.328 0.589 0.789
10 0.784 0.632 0.317

Each line gives the elements on the shared sites in that order, the space group before relaxing if it isn't P1, the number of arrangements that symmetry makes the same as this one, the relaxed volume in Å³/atom, and the energy in meV per atom above the lowest state of Zn5SbSe4SCl3 that the search found. 

Se Se Se S Se Se Se Se S Se, Pm, ×1, 24.63, +3.8
Se Se Se Se S Se Se Se Se S, Pm, ×1, 24.59, +16.2
Se Se Se S Se Se Se S Se Se, Cm, ×2, 24.73, +7.9
Se S Se Se Se Se S Se Se Se, Pm, ×1, 24.53, +0.9
Se Se Se Se S S Se Se Se Se, Cm, ×2, 24.67, +12.0
S Se Se Se Se Se Se Se S Se, ×4, 24.69, +5.8
S S Se Se Se Se Se Se Se Se, Cm, ×2, 24.62, +4.3
Se Se Se Se S Se Se Se S Se, ×4, 24.61, +9.9
S Se Se Se Se S Se Se Se Se, Pm, ×1, 24.74, +7.8
Se S Se Se S Se Se Se Se Se, Cm, ×2, 24.61, +8.5
Se Se S Se Se Se Se S Se Se, Pm, ×1, 24.84, +12.6
Se Se Se Se Se S Se S Se Se, ×4, 24.82, +10.0
S Se Se Se S Se Se Se Se Se, Cm, ×2, 24.68, +12.4
Se S Se Se Se Se Se S Se Se, ×4, 24.67, +6.5
Se S Se Se Se Se Se Se S Se, ×4, 24.58, +2.6
Se Se Se Se S Se S Se Se Se, Cm, ×2, 24.59, +8.5
Se Se Se Se Se Se Se S Se S, ×4, 24.70, +14.9
Se Se S S Se Se Se Se Se Se, Cm, ×2, 24.75, +8.0
S Se Se Se Se Se S Se Se Se, Cm, ×2, 24.64, +4.3

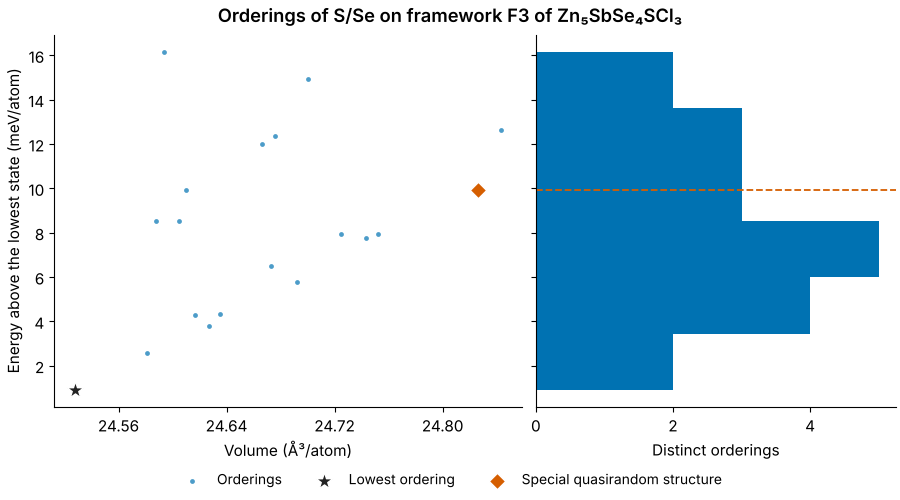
The 19 distinct orderings of S/Se in the 28-atom cell of framework F3 lie from +0.9 to +16.2 meV/atom once relaxed. The special quasirandom structure lies at +9.9. The mean over all arrangements is +8.3.
